# Photoelasticity: Ge2Bi3Sb3F32, polymorph F2

The nominal charges in Ge2Bi3Sb3F32 are Ge +4, Bi +3, Sb +5 and F -1.

The state of this polymorph that was run is F2-1.

The modes are from r²SCAN+rVV10, and the response to a field from r²SCAN, in our DFT code.

A strain changes the refractive indices. The photoelastic tensor p is the slope of the inverse of ε∞ against the strain.

The relaxed cell was strained in each of the six ways, in both senses, with the atoms held at their fractional places. The stress in GPa, positive in tension, and the forces in eV/Å are from r²SCAN+rVV10 on a mesh of 4×3×3 k-points. ε∞ is from r²SCAN on a mesh of 3×3×3. Shears are engineering strains, and tensors are listed as xx, yy, zz, yz, xz and xy. Our DFT code returned:

```
strain xx +1%
stress 2.4262 0.4989 0.5649 0.0188 -0.1231 -0.0769
ε∞ 2.365871 2.311045 2.412569 -0.006709 -0.007667 0.006999
F1 0.40209 -0.14258 -0.05017
F2 -0.00104 0.03230 -0.00576
F3 -0.18806 0.11467 -0.12281
F4 0.14077 -0.02222 -0.07855
F5 0.03294 0.00213 0.00818
F6 -0.19035 -0.02238 0.03837
F7 0.29660 0.00560 -0.02471
F8 0.01333 -0.01917 -0.01201
F9 0.03072 -0.05584 -0.04220
F10 0.10148 0.04085 0.04404
F11 0.02627 0.01697 0.00766
F12 0.05279 0.03588 0.02079
F13 -0.01905 -0.01774 0.02807
F14 0.11089 0.03582 0.04307
F15 -0.00438 0.01699 0.02695
F16 -0.24347 0.06146 0.06331
F17 -0.01503 -0.02878 0.00422
F18 -0.27699 0.08358 0.01821
F19 0.15775 -0.07425 0.05518
F20 -0.05744 -0.04665 -0.03950
F21 -0.05180 -0.03619 -0.01520
F22 0.22793 -0.00616 -0.16811
F23 -0.01872 0.03134 -0.02753
F24 -0.34210 -0.02040 0.04487
F25 -0.04917 -0.02545 -0.02449
F26 -0.16996 0.01486 0.08890
F27 0.01402 -0.00717 0.03142
F28 0.03690 0.01635 -0.01748
F29 -0.02464 0.00799 -0.01388
F30 -0.00982 -0.00813 -0.01083
F31 0.02891 0.03129 0.02366
F32 0.00937 0.01194 -0.01008
Ge1 0.05483 0.00516 -0.00784
Ge2 0.05131 -0.01354 -0.01262
Sb1 0.02246 -0.04290 -0.01938
Sb2 -0.17350 0.03445 0.01745
Sb3 -0.01197 -0.04690 0.12065
Bi1 -0.12698 -0.02006 0.03932
Bi2 0.06904 0.02245 -0.02345
Bi3 0.09405 0.03444 0.00228

strain xx -1%
stress -2.6177 -0.5270 -0.5919 -0.0260 0.1357 0.0779
ε∞ 2.347942 2.315237 2.416626 -0.006985 -0.007413 0.006848
F1 -0.43247 0.15817 0.05571
F2 -0.00140 -0.03537 0.00858
F3 0.19298 -0.12160 0.13052
F4 -0.15283 0.02505 0.08935
F5 -0.03379 -0.00129 -0.01034
F6 0.20987 0.02519 -0.04325
F7 -0.32717 -0.00630 0.02807
F8 -0.01444 0.02095 0.00884
F9 -0.03564 0.05512 0.04658
F10 -0.11245 -0.04624 -0.05096
F11 -0.02746 -0.01936 -0.00743
F12 -0.05385 -0.03728 -0.02208
F13 0.02101 0.01859 -0.02849
F14 -0.11244 -0.03602 -0.04424
F15 0.00490 -0.01577 -0.02969
F16 0.26223 -0.06611 -0.07036
F17 0.01685 0.02954 -0.00418
F18 0.29689 -0.09538 -0.02132
F19 -0.16199 0.07759 -0.05729
F20 0.05911 0.05016 0.04203
F21 0.05293 0.03831 0.01449
F22 -0.23788 0.00682 0.17889
F23 0.01890 -0.03304 0.02833
F24 0.37668 0.02542 -0.05277
F25 0.04966 0.02544 0.03051
F26 0.17375 -0.01230 -0.09482
F27 -0.01424 0.00708 -0.03209
F28 -0.04316 -0.02464 0.01573
F29 0.02669 -0.01002 0.01198
F30 0.01053 0.00699 0.01066
F31 -0.03081 -0.03256 -0.02547
F32 -0.00872 -0.01160 0.01062
Ge1 -0.05600 -0.00430 0.01563
Ge2 -0.04880 0.01277 0.01220
Sb1 -0.02337 0.04892 0.01948
Sb2 0.18341 -0.04346 -0.02169
Sb3 0.01640 0.04971 -0.13368
Bi1 0.12912 0.02004 -0.03469
Bi2 -0.07443 -0.01891 0.02811
Bi3 -0.09858 -0.03029 -0.00147

strain yy +1%
stress 0.4998 1.9884 0.9487 0.1432 0.1033 0.0277
ε∞ 2.354182 2.318516 2.414030 -0.006953 -0.006844 0.006737
F1 0.07907 -0.06615 -0.00824
F2 0.00528 0.25748 -0.03243
F3 -0.09224 0.09593 -0.06689
F4 0.02008 -0.01509 -0.00831
F5 0.01471 0.20206 0.09488
F6 -0.01031 0.01032 0.00751
F7 0.01336 -0.00510 0.00148
F8 0.01478 -0.17465 -0.02956
F9 0.00915 -0.03278 -0.00553
F10 0.01213 0.02539 0.00969
F11 -0.00355 0.11460 -0.06932
F12 0.09333 0.21180 0.09808
F13 -0.01741 -0.09413 0.12121
F14 0.09174 0.11544 0.06672
F15 -0.00646 0.11706 0.07427
F16 -0.02339 0.03158 0.01242
F17 -0.01189 -0.30394 0.05953
F18 -0.09289 0.05418 0.01016
F19 0.06783 -0.09107 0.05031
F20 -0.08353 -0.10922 -0.09308
F21 -0.09176 -0.17644 -0.03159
F22 0.01044 0.00918 -0.01281
F23 -0.03535 0.38466 -0.14745
F24 0.00152 -0.04006 0.01280
F25 -0.03237 -0.13520 -0.06132
F26 -0.03034 0.02800 0.00796
F27 0.03246 -0.09230 0.11101
F28 0.02937 0.05101 -0.01163
F29 -0.00381 -0.05718 -0.09298
F30 -0.01325 -0.29403 -0.18138
F31 0.02394 0.14218 0.05592
F32 0.01986 0.06993 -0.07630
Ge1 0.01306 -0.17818 0.13648
Ge2 0.00244 0.02711 -0.01175
Sb1 -0.01519 -0.01538 0.04098
Sb2 0.05494 -0.03874 -0.02605
Sb3 0.03336 -0.02763 -0.05462
Bi1 -0.04634 -0.03877 0.00694
Bi2 0.00065 0.04250 0.02076
Bi3 -0.03343 -0.00437 0.02215

strain yy -1%
stress -0.5261 -2.1155 -1.0029 -0.1580 -0.1161 -0.0394
ε∞ 2.359330 2.307879 2.415190 -0.006723 -0.008179 0.007116
F1 -0.07942 0.06630 0.00873
F2 -0.00820 -0.27762 0.04426
F3 0.09460 -0.09741 0.06986
F4 -0.02388 0.01595 0.00843
F5 -0.01627 -0.21575 -0.10614
F6 0.01364 -0.01046 -0.00766
F7 -0.01165 0.00550 -0.00185
F8 -0.01692 0.19298 0.02091
F9 -0.01265 0.02970 0.00601
F10 -0.01429 -0.02615 -0.00974
F11 0.00520 -0.12110 0.07482
F12 -0.10167 -0.22076 -0.10681
F13 0.01930 0.09538 -0.12633
F14 -0.09676 -0.12252 -0.07224
F15 0.00696 -0.12313 -0.07525
F16 0.02215 -0.02941 -0.01164
F17 0.01232 0.32495 -0.07012
F18 0.09910 -0.05282 -0.00939
F19 -0.07006 0.09438 -0.05368
F20 0.08974 0.10953 0.09808
F21 0.10210 0.19226 0.03401
F22 -0.01136 -0.01000 0.01288
F23 0.03851 -0.41330 0.16181
F24 -0.00367 0.04447 -0.01457
F25 0.03280 0.14142 0.06565
F26 0.02871 -0.02696 -0.00675
F27 -0.03426 0.09442 -0.11452
F28 -0.03404 -0.06044 0.00992
F29 0.00575 0.05541 0.09235
F30 0.01410 0.30867 0.19418
F31 -0.02523 -0.14897 -0.05679
F32 -0.02152 -0.07052 0.08052
Ge1 -0.01087 0.18917 -0.14259
Ge2 0.00625 -0.03218 0.01294
Sb1 0.01625 0.02513 -0.04303
Sb2 -0.06241 0.04022 0.02743
Sb3 -0.03006 0.02369 0.05361
Bi1 0.04599 0.04060 -0.00372
Bi2 -0.00288 -0.04153 -0.02280
Bi3 0.03462 0.01092 -0.02080

strain zz +1%
stress 0.5626 0.9459 2.1580 -0.2798 -0.0448 0.0045
ε∞ 2.355366 2.313141 2.423624 -0.007552 -0.008496 0.006672
F1 0.02041 -0.00974 -0.01926
F2 0.00381 0.09348 0.00092
F3 -0.09581 0.07627 -0.11335
F4 0.00277 0.00417 -0.05636
F5 0.01548 0.05465 0.08315
F6 0.00138 -0.00627 0.00839
F7 0.01509 -0.00080 -0.01177
F8 0.02664 -0.10119 -0.03764
F9 0.02799 -0.06267 -0.03718
F10 0.01504 0.00191 0.01560
F11 -0.00457 0.10109 -0.18378
F12 0.02688 0.04633 0.05410
F13 -0.06641 -0.16797 0.32031
F14 0.04473 0.04839 0.07567
F15 0.00058 0.08091 0.20828
F16 -0.01728 0.01734 0.03284
F17 0.00405 -0.09420 0.07772
F18 -0.02998 0.01344 0.01524
F19 0.08301 -0.06882 0.09190
F20 -0.05017 -0.04405 -0.09799
F21 -0.03195 -0.01300 0.00004
F22 0.16867 -0.00298 -0.21551
F23 -0.00393 0.08808 -0.07025
F24 -0.00822 -0.00117 0.02962
F25 -0.05402 -0.09675 -0.15577
F26 -0.12444 0.00308 0.14431
F27 0.05483 -0.16484 0.34708
F28 -0.01301 -0.01782 -0.03705
F29 -0.01043 -0.03465 -0.20337
F30 -0.00482 -0.14044 -0.15778
F31 0.04146 0.09638 0.14188
F32 0.03076 0.11275 -0.21225
Ge1 -0.02806 0.10511 -0.08328
Ge2 -0.03092 -0.01438 0.01753
Sb1 -0.03603 0.09927 -0.02272
Sb2 0.06173 0.02539 -0.03456
Sb3 -0.02820 0.04687 -0.04173
Bi1 -0.06784 -0.09298 0.10802
Bi2 0.03827 0.04175 -0.03433
Bi3 0.02252 -0.02195 0.05333

strain zz -1%
stress -0.5942 -1.0057 -2.2914 0.2932 0.0430 -0.0141
ε∞ 2.358191 2.313197 2.405743 -0.006223 -0.006584 0.007161
F1 -0.01894 0.01002 0.02080
F2 -0.00591 -0.09930 -0.00839
F3 0.09773 -0.07970 0.11562
F4 -0.00562 -0.00303 0.05830
F5 -0.01555 -0.05717 -0.08892
F6 0.00142 0.00627 -0.00890
F7 -0.01386 0.00099 0.01124
F8 -0.02922 0.10489 0.04775
F9 -0.03459 0.06297 0.04142
F10 -0.01686 -0.00232 -0.01610
F11 0.00456 -0.10925 0.19225
F12 -0.02761 -0.04797 -0.05552
F13 0.07329 0.18382 -0.34085
F14 -0.04383 -0.05190 -0.07855
F15 -0.00051 -0.08529 -0.23473
F16 0.01698 -0.01507 -0.03290
F17 -0.00292 0.09704 -0.07625
F18 0.03253 -0.01509 -0.01537
F19 -0.08779 0.07129 -0.09228
F20 0.05319 0.04906 0.10235
F21 0.03367 0.01273 -0.00366
F22 -0.18001 0.00287 0.22405
F23 0.00325 -0.08997 0.07166
F24 0.00633 0.00363 -0.03278
F25 0.05867 0.10522 0.17774
F26 0.13287 -0.00056 -0.15205
F27 -0.06066 0.18070 -0.37168
F28 0.01236 0.01511 0.03735
F29 0.01097 0.04051 0.21856
F30 0.00501 0.14541 0.16122
F31 -0.04741 -0.10566 -0.15512
F32 -0.03319 -0.12115 0.22460
Ge1 0.03177 -0.10921 0.10093
Ge2 0.03985 0.01060 -0.02247
Sb1 0.04263 -0.10682 0.03269
Sb2 -0.07143 -0.03254 0.03640
Sb3 0.03303 -0.05040 0.04319
Bi1 0.06876 0.09580 -0.11018
Bi2 -0.04297 -0.04086 0.03968
Bi3 -0.01995 0.02435 -0.06111

strain yz +2%
stress 0.0296 0.2384 -0.6255 1.8022 0.0228 0.2032
ε∞ 2.356482 2.313162 2.412595 0.002369 -0.007626 0.007257
F1 0.02868 -0.02002 -0.03593
F2 -0.00958 -0.13304 0.11216
F3 0.17717 -0.17330 0.17693
F4 0.02906 -0.02320 -0.00092
F5 0.00961 0.19854 0.16663
F6 0.00406 0.00398 -0.01107
F7 -0.02398 -0.00559 0.00971
F8 -0.00866 0.03162 -0.12062
F9 0.02248 0.02084 -0.06180
F10 -0.00557 0.01089 0.01045
F11 0.01520 -0.20778 0.20409
F12 0.08453 0.19267 0.13446
F13 0.06559 0.29978 -0.37958
F14 0.09110 0.16141 0.13445
F15 -0.00097 0.10526 0.10781
F16 -0.02627 0.03371 0.02702
F17 -0.00763 0.18452 -0.15299
F18 -0.04563 0.04935 0.04759
F19 -0.11707 0.14841 -0.15183
F20 -0.11017 -0.18976 -0.15299
F21 -0.08126 -0.12303 -0.07183
F22 0.00471 -0.05746 0.00326
F23 0.03027 -0.33649 0.18193
F24 -0.01467 0.03875 -0.02028
F25 -0.02717 -0.10106 -0.12897
F26 0.03533 0.03387 -0.02982
F27 -0.06021 0.25249 -0.37137
F28 0.01699 -0.00320 -0.04733
F29 -0.00063 -0.13977 -0.13504
F30 -0.01674 -0.36802 -0.29914
F31 0.03520 0.10140 0.12506
F32 -0.02815 -0.23388 0.25543
Ge1 -0.05686 0.33228 0.14008
Ge2 0.03510 -0.04142 0.01122
Sb1 0.09010 0.08486 0.20748
Sb2 0.06208 -0.07489 0.07660
Sb3 -0.12094 -0.02624 0.08306
Bi1 -0.07103 -0.11963 -0.09713
Bi2 0.04153 0.10808 0.07822
Bi3 -0.04561 -0.01490 -0.02498

strain yz -2%
stress -0.0597 -0.3640 0.5212 -1.7937 -0.0405 -0.2164
ε∞ 2.357119 2.313235 2.416814 -0.015996 -0.007417 0.006585
F1 -0.02816 0.02198 0.03456
F2 0.00527 0.11382 -0.10133
F3 -0.16622 0.16670 -0.16860
F4 -0.03231 0.02335 0.00309
F5 -0.00870 -0.22231 -0.18144
F6 -0.00293 -0.00524 0.01321
F7 0.02436 0.00544 -0.00920
F8 0.00756 -0.02001 0.11393
F9 -0.02320 -0.02256 0.05931
F10 0.00451 -0.01193 -0.01269
F11 -0.01137 0.18536 -0.17760
F12 -0.09213 -0.20691 -0.14236
F13 -0.05737 -0.28300 0.34674
F14 -0.09967 -0.17821 -0.14560
F15 0.00214 -0.11304 -0.11077
F16 0.02592 -0.03070 -0.02775
F17 0.00899 -0.16003 0.14121
F18 0.05013 -0.04871 -0.04494
F19 0.10533 -0.13914 0.14103
F20 0.12439 0.20350 0.16910
F21 0.08827 0.12623 0.07024
F22 -0.00537 0.05805 -0.00227
F23 -0.02848 0.31123 -0.17536
F24 0.01248 -0.03726 0.01810
F25 0.02988 0.11319 0.13729
F26 -0.03462 -0.03748 0.03383
F27 0.05335 -0.23980 0.34077
F28 -0.01758 -0.00070 0.04968
F29 0.00166 0.14648 0.15723
F30 0.01804 0.40602 0.32841
F31 -0.03792 -0.11420 -0.13104
F32 0.02467 0.22201 -0.23325
Ge1 0.06197 -0.32888 -0.15615
Ge2 -0.02446 0.03552 -0.00840
Sb1 -0.08624 -0.08664 -0.22443
Sb2 -0.07627 0.07116 -0.07798
Sb3 0.12563 0.02713 -0.07478
Bi1 0.06914 0.13326 0.10069
Bi2 -0.05330 -0.11169 -0.08650
Bi3 0.04260 0.02800 0.03401

strain xz +2%
stress -0.2869 0.2071 -0.1115 0.0294 1.1761 0.0321
ε∞ 2.355127 2.314627 2.413209 -0.005929 0.001336 0.007507
F1 -0.10177 0.02636 0.07152
F2 -0.02287 -0.01151 0.02500
F3 -0.26978 0.16752 -0.19933
F4 -0.11403 0.02825 0.05645
F5 0.01740 -0.00888 0.01407
F6 0.02471 0.01132 -0.06056
F7 -0.08270 -0.01286 0.07618
F8 0.00326 0.00108 0.03976
F9 -0.10443 0.07546 0.12765
F10 0.05845 -0.02167 0.04734
F11 -0.01095 0.04220 -0.02722
F12 0.04412 0.06797 0.06808
F13 0.09284 0.06509 -0.14233
F14 0.10407 0.05667 0.07504
F15 0.09434 -0.00930 -0.00067
F16 0.12520 -0.01856 -0.09023
F17 0.02701 -0.02362 0.00054
F18 0.05251 -0.01859 -0.08687
F19 0.11072 -0.08069 0.14514
F20 -0.09811 -0.07999 -0.10735
F21 -0.06063 -0.04902 -0.05602
F22 -0.39699 0.01528 0.38683
F23 -0.07396 0.02982 -0.01428
F24 0.06100 -0.00513 -0.04144
F25 -0.07685 -0.04879 -0.06976
F26 0.21820 -0.00308 -0.22229
F27 0.08626 -0.05974 0.11548
F28 -0.00075 0.02608 -0.02089
F29 -0.04960 -0.00738 -0.00389
F30 -0.05343 -0.00900 -0.00982
F31 0.08553 0.06901 0.07525
F32 -0.04457 -0.01585 0.05422
Ge1 0.04205 -0.05698 -0.00801
Ge2 -0.07914 0.03847 -0.07925
Sb1 0.03242 0.06883 -0.06898
Sb2 0.04619 0.02616 0.12956
Sb3 0.35040 -0.14884 -0.09426
Bi1 0.09818 -0.12671 -0.16485
Bi2 -0.05211 0.07005 0.02464
Bi3 -0.08219 -0.06944 0.03550

strain xz -2%
stress 0.2305 -0.2314 0.0651 -0.0339 -1.1566 -0.0403
ε∞ 2.358743 2.311837 2.416207 -0.007805 -0.016339 0.006268
F1 0.10014 -0.02596 -0.07262
F2 0.01880 0.00938 -0.02553
F3 0.28652 -0.18256 0.21308
F4 0.10247 -0.02905 -0.04979
F5 -0.01850 0.01077 -0.01200
F6 -0.01829 -0.01062 0.06308
F7 0.08292 0.01401 -0.07625
F8 -0.00311 -0.00156 -0.04017
F9 0.08886 -0.06875 -0.11495
F10 -0.06031 0.02042 -0.04597
F11 0.00901 -0.04383 0.02518
F12 -0.04648 -0.07058 -0.07061
F13 -0.09087 -0.06207 0.13778
F14 -0.10291 -0.06053 -0.07704
F15 -0.09255 0.00991 -0.00288
F16 -0.11843 0.02146 0.08913
F17 -0.02337 0.02525 0.00052
F18 -0.04563 0.01496 0.08340
F19 -0.12296 0.08933 -0.15504
F20 0.10328 0.08884 0.11315
F21 0.06428 0.05169 0.05765
F22 0.35859 -0.01439 -0.35249
F23 0.07290 -0.03077 0.01460
F24 -0.06156 0.00693 0.03842
F25 0.07887 0.05308 0.07827
F26 -0.19903 0.01025 0.19575
F27 -0.08393 0.06366 -0.11888
F28 -0.00077 -0.03058 0.02419
F29 0.05018 0.00650 0.00429
F30 0.05301 0.00701 0.00740
F31 -0.08993 -0.07486 -0.08652
F32 0.04443 0.01679 -0.05500
Ge1 -0.04042 0.06102 0.00771
Ge2 0.09076 -0.04274 0.08546
Sb1 -0.02903 -0.06914 0.07739
Sb2 -0.05575 -0.03419 -0.12800
Sb3 -0.34059 0.15002 0.08370
Bi1 -0.07577 0.13211 0.14088
Bi2 0.04234 -0.07411 -0.03771
Bi3 0.07283 0.06294 -0.01960

strain xy +2%
stress -0.1777 0.0468 0.0093 0.2030 0.0306 1.0483
ε∞ 2.355983 2.314609 2.413799 -0.005589 -0.007121 0.015422
F1 -0.33356 0.18558 0.02619
F2 0.10546 0.00975 -0.00314
F3 0.26337 -0.21518 0.18157
F4 -0.03749 0.07509 0.03086
F5 0.01259 0.00159 -0.01487
F6 -0.06248 -0.08083 0.01396
F7 0.08934 0.06972 -0.02229
F8 -0.07083 0.03202 -0.00764
F9 -0.07755 -0.00126 0.03676
F10 0.07117 0.05869 -0.01956
F11 0.05163 -0.02528 0.02998
F12 0.11485 0.18429 0.08283
F13 -0.07323 -0.04351 0.06454
F14 0.07697 0.12260 0.05349
F15 0.02511 -0.00933 -0.00041
F16 0.09682 -0.06730 -0.01476
F17 -0.08900 -0.00188 -0.01639
F18 0.21058 -0.18656 -0.01022
F19 -0.16696 0.14694 -0.07697
F20 -0.12897 -0.14677 -0.09716
F21 -0.11362 -0.15919 -0.04529
F22 -0.00316 0.04656 0.01279
F23 0.08301 -0.07124 0.02734
F24 -0.04163 -0.03199 -0.02290
F25 -0.06459 -0.05607 -0.04470
F26 0.02366 -0.07227 0.01827
F27 -0.02634 0.06212 -0.06548
F28 0.05303 0.04234 0.00318
F29 0.00056 -0.02056 0.00808
F30 -0.04686 -0.02619 -0.01472
F31 0.06699 0.03767 0.04524
F32 0.04019 0.06665 -0.04806
Ge1 0.02920 0.01927 -0.06672
Ge2 0.00240 -0.01212 0.04156
Sb1 -0.10668 0.00230 0.11652
Sb2 0.16492 0.08892 0.06926
Sb3 -0.15740 0.04668 -0.14937
Bi1 -0.10290 -0.05294 -0.05396
Bi2 0.09242 0.04322 0.02489
Bi3 0.02893 -0.06150 -0.09271

strain xy -2%
stress 0.1325 -0.0872 -0.0275 -0.2164 -0.0418 -1.0476
ε∞ 2.357898 2.311906 2.415617 -0.008168 -0.007918 -0.001608
F1 0.30996 -0.17865 -0.02270
F2 -0.10427 -0.01475 0.00642
F3 -0.24752 0.20526 -0.16566
F4 0.03162 -0.07139 -0.03024
F5 -0.01792 0.00402 0.01358
F6 0.07182 0.07938 -0.01431
F7 -0.08613 -0.06608 0.02027
F8 0.07109 -0.02929 0.00349
F9 0.07421 0.00063 -0.03859
F10 -0.07574 -0.06039 0.01822
F11 -0.05122 0.02669 -0.02916
F12 -0.12060 -0.19470 -0.08933
F13 0.07261 0.04663 -0.06635
F14 -0.08241 -0.12758 -0.05907
F15 -0.02680 0.01134 0.00182
F16 -0.09509 0.06804 0.01413
F17 0.08764 0.00421 0.01578
F18 -0.18341 0.17073 0.00437
F19 0.15849 -0.13925 0.06634
F20 0.13341 0.15627 0.10581
F21 0.11997 0.17158 0.04716
F22 0.00133 -0.04810 -0.01409
F23 -0.08361 0.07071 -0.02450
F24 0.03933 0.03749 0.01994
F25 0.06108 0.05741 0.05101
F26 -0.02262 0.07647 -0.01800
F27 0.02655 -0.06476 0.06412
F28 -0.06710 -0.05731 -0.00680
F29 0.00299 0.01519 -0.01102
F30 0.04758 0.02281 0.01481
F31 -0.06512 -0.04203 -0.04736
F32 -0.03896 -0.06817 0.04983
Ge1 -0.02750 -0.01759 0.06802
Ge2 0.00116 0.00856 -0.04005
Sb1 0.11478 -0.00376 -0.11438
Sb2 -0.16977 -0.08126 -0.06827
Sb3 0.14906 -0.04603 0.14475
Bi1 0.11397 0.07458 0.06955
Bi2 -0.09955 -0.05396 -0.03795
Bi3 -0.02331 0.05704 0.09840
```

For the strain xx, ε∞ xx has the slope (2.365871 − 2.347942)/0.02 = 0.8964. The slope of the inverse is −ε∞⁻¹ (slope) ε∞⁻¹. Here and for the indices, ε∞ is the unstrained one of the permittivity's run, from a mesh of 3×3×3, whose xx, yy, zz, yz, xz and xy are 2.3567, 2.3130, 2.4145, -0.0069, -0.0075, 0.0069. With the light's pairs xx, yy, zz, yz, xz and xy as rows and the strains as columns, and averaged over the symmetry, p with the atoms held is:

```
-0.161   0.046   0.026   0.003   0.016   0.009
 0.039  -0.099   0.001   0.000  -0.013  -0.012
 0.035   0.010  -0.153   0.018   0.012   0.008
-0.002   0.002   0.011  -0.082  -0.008  -0.012
 0.002  -0.012   0.016   0.001  -0.078  -0.004
-0.001   0.004   0.004  -0.003  -0.006  -0.078
```

The strain's forces shift the atoms by the inverse of the force constants times those forces, and the Raman tensors turn the shifts into a further change of ε∞, 4π/V times their product. That adds:

```
 0.327   0.169   0.189  -0.029  -0.014  -0.034
 0.205   0.335   0.284   0.013   0.011   0.002
 0.157   0.209   0.317  -0.058  -0.014  -0.015
-0.012   0.012  -0.037   0.071   0.002   0.019
 0.004   0.014  -0.005   0.001   0.041  -0.001
 0.003  -0.012  -0.005   0.000   0.000   0.046
```

So the whole tensor is:

```
 0.165   0.215   0.214  -0.026   0.002  -0.025
 0.244   0.236   0.284   0.013  -0.002  -0.010
 0.191   0.219   0.163  -0.040  -0.002  -0.007
-0.014   0.014  -0.026  -0.012  -0.006   0.007
 0.006   0.003   0.011   0.002  -0.037  -0.004
 0.002  -0.009   0.000  -0.003  -0.006  -0.032
```

The strain xx was repeated from a mesh of 4×4×3, which returned these values of ε∞ for its two senses:

```
2.366260 2.311153 2.412649 -0.006682 -0.007655 0.007086
2.348335 2.315344 2.416705 -0.006958 -0.007399 0.006938
```

Its largest entry is p₂₃ = 0.284. The tests of the frequencies move the ions' part by up to 0.0010, and the Raman tensors' error by up to 0.0126. That repeat moves its column by up to 0.0000. In quadrature, and rounded up, that is ±0.013. The cutoff and the size of the strains weren't tested.

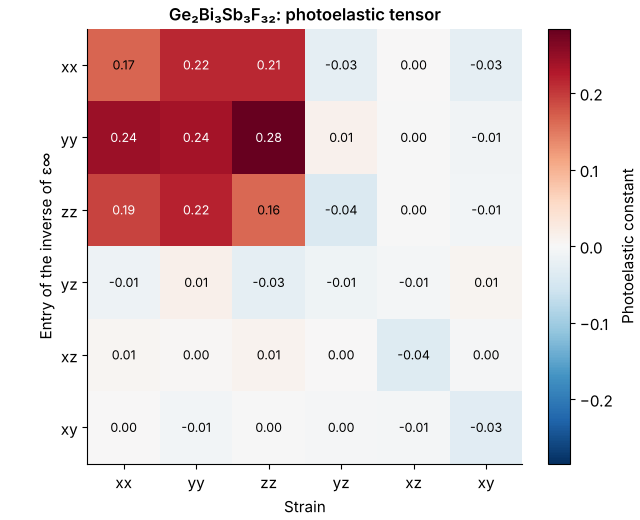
The photoelastic constants of polymorph F2 of Ge2Bi3Sb3F32, with the atoms free: the change of each entry of the inverse of ε∞ for each strain.

The same stresses and forces give the elastic constants in GPa, with the atoms free:

```
83.1  13.1   8.9   3.4  -2.9   8.6
13.1  58.0  16.6   9.8  -2.3   5.6
 8.9  16.6  56.1  -0.6  -0.9   2.1
 3.4   9.8  -0.6  14.2   0.3  -1.4
-2.9  -2.3  -0.9   0.3  15.1   2.6
 8.6   5.6   2.1  -1.4   2.6   7.3
```

Their inverse gives the strains for a pressure of 1 GPa as -1.3491, -1.8913, -1.1604, 2.0228, -1.3936, 4.2239%. Through p, ε∞ then changes by 0.05782, 0.05994 and 0.05663 along x, y and z, and over 2n that is 0.01883, 0.01970 and 0.01822 in the index for each GPa.

Sound bends light in proportion to n⁶p²/ρv³. The density ρ is 5016 kg/m³, and the speed v of a compression along each axis, taken as √(C/ρ) with that axis's own constant, is 4069, 3401 and 3345 m/s. With the light's polarisation as rows and the sound's direction as columns, the figures in 10⁻¹⁵ s³/kg are:

```
1.06  3.08  3.20
2.18  3.49  5.32
1.52  3.42  2.00
```

That leaves out the coupling to shear waves along an axis of low symmetry.

The error bars are numerical, and rounded up. They leave out the functional's own error, which is usually the larger, and all effects of temperature.

```
Our DFT code, r²SCAN+rVV10, the stress and forces of a strained cell: 40 atoms (P1 at rest), 4×3×3 k-points, 500 eV, 11 s (median of 12 runs) on one NVIDIA GB200 GPU
Our DFT code, r²SCAN, ε∞ of a strained cell: 40 atoms (P1 at rest), 3×3×3 k-points, 500 eV, 40 s (median of 12 runs) on one NVIDIA GB200 GPU
Our DFT code, r²SCAN, ε∞ of a strained cell, from a finer mesh: 40 atoms (P1 at rest), 4×4×3 k-points, 500 eV, 83 s (median of 2 runs) on one NVIDIA GB200 GPU
```
